# The orderings of Bi3SbW3I32 on framework F2

The nominal charges in Bi3SbW3I32 are Bi +3, Sb +5, W +6 and I -1. This lists ways in which its elements can be arranged on one framework, each relaxed, atoms and cell together. These energies come from a learned interatomic potential, not from DFT, and are for static structures at zero pressure.

Framework F2 was taken from state S4. In its cell of 39 atoms, Sb and Bi share sites, which gives 4 arrangements. With the shared sites taken as alike it has space group P1, and 1 symmetry operations map the cell on itself. Symmetry leaves 4 distinct ones, and all were relaxed.

The mean cell, in Å and degrees: a 7.480, b 14.125, c 17.023, α 108.5, β 93.1, γ 102.9
Its other atoms, in fractional coordinates:
W 0.763 0.300 0.859
W 0.853 0.137 0.818
W 0.092 0.301 0.857
I 0.448 0.651 0.815
I 0.249 0.912 0.883
I 0.146 0.881 0.587
I 0.134 0.166 0.939
I 0.405 0.360 0.376
I 0.095 0.159 0.704
I 0.842 0.912 0.514
I 0.477 0.409 0.884
I 0.999 0.996 0.326
I 0.348 0.641 0.306
I 0.962 0.673 0.961
I 0.742 0.811 0.201
I 0.458 0.378 0.132
I 0.759 0.938 0.012
I 0.449 0.143 0.491
I 0.000 0.422 0.004
I 0.069 0.704 0.242
I 0.489 0.642 0.077
I 0.922 0.365 0.496
I 0.935 0.153 0.269
I 0.590 0.154 0.709
I 0.434 0.368 0.625
I 0.930 0.644 0.692
I 0.833 0.613 0.418
I 0.960 0.412 0.770
I 0.637 0.168 0.944
I 0.921 0.346 0.232
I 0.400 0.184 0.142
I 0.312 0.946 0.148
I 0.481 0.949 0.405
I 0.381 0.645 0.564
I 0.727 0.916 0.749
The shared sites:
1 0.108 0.487 0.401
2 0.627 0.502 0.538
3 0.364 0.804 0.990
4 0.828 0.783 0.849

Each line gives the elements on the shared sites in that order, the space group before relaxing if it isn't P1, the number of arrangements that symmetry makes the same as this one, the relaxed volume in Å³/atom, and the energy in meV per atom above the lowest state of Bi3SbW3I32 that the search found. 

Sb Bi Bi Bi, ×1, 42.33, +1.2
Bi Bi Bi Sb, ×1, 42.13, +1.7
Bi Bi Sb Bi, ×1, 42.29, +0.8
Bi Sb Bi Bi, ×1, 42.19, +1.0

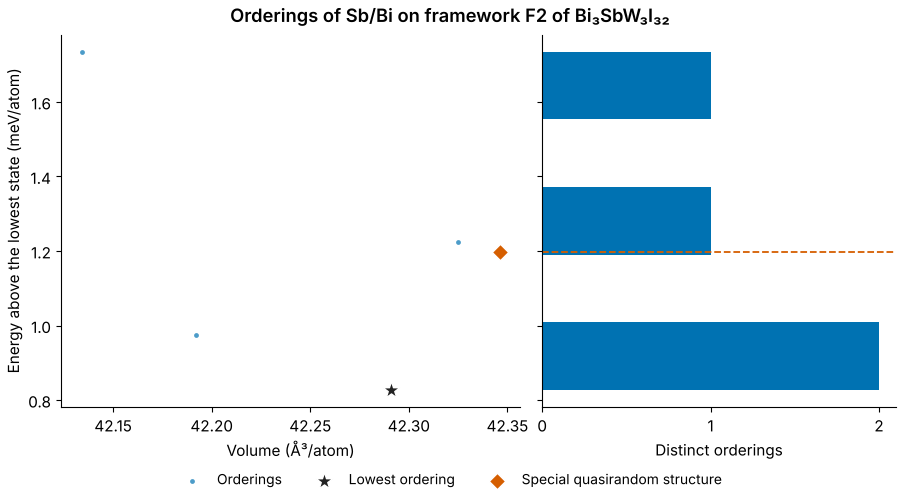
The 4 distinct orderings of Sb/Bi in the 39-atom cell of framework F2 lie from +0.8 to +1.7 meV/atom once relaxed. The special quasirandom structure lies at +1.2. The mean over all arrangements is +1.2.
